# The orderings of GdMnSbO5 on framework F1

The nominal charges in GdMnSbO5 are Gd +3, Mn +2, Sb +5 and O -2. This lists ways in which its elements can be arranged on one framework, each relaxed, atoms and cell together. These energies come from a learned interatomic potential, not from DFT, and are for static structures at zero pressure.

Framework F1 was taken from state S5. In its cell of 64 atoms, Mn and Gd share sites, which gives 12870 arrangements. With the shared sites taken as alike it has space group P2/c, and 8 symmetry operations map the cell on itself. Symmetry leaves 1654 distinct ones, and all were relaxed.

The mean cell, in Å and degrees: a 9.022, b 9.013, c 10.944, α 106.4, β 73.5, γ 107.4
Its other atoms, in fractional coordinates:
Sb 0.749 0.754 0.503
Sb 0.002 0.502 0.500
Sb 0.751 0.249 0.999
Sb 0.000 0.998 0.999
Sb 0.250 0.248 0.497
Sb 0.499 0.003 0.501
Sb 0.250 0.748 0.001
Sb 0.499 0.498 0.002
O 0.134 0.667 0.405
O 0.508 0.872 0.330
O 0.912 0.885 0.600
O 0.888 0.757 0.336
O 0.797 0.044 0.998
O 0.033 0.652 0.078
O 0.798 0.358 0.170
O 0.093 0.215 0.078
O 0.898 0.954 0.170
O 0.586 0.619 0.405
O 0.602 0.544 0.830
O 0.406 0.281 0.924
O 0.206 0.954 0.001
O 0.468 0.845 0.926
O 0.792 0.545 0.503
O 0.365 0.830 0.585
O 0.605 0.745 0.667
O 0.012 0.639 0.666
O 0.708 0.963 0.504
O 0.703 0.143 0.828
O 0.637 0.177 0.419
O 0.992 0.362 0.334
O 0.424 0.385 0.579
O 0.383 0.241 0.328
O 0.294 0.542 0.000
O 0.537 0.157 0.083
O 0.291 0.847 0.175
O 0.590 0.713 0.086
O 0.392 0.453 0.174
O 0.076 0.114 0.416
O 0.106 0.042 0.827
O 0.903 0.782 0.921
O 0.704 0.454 0.002
O 0.966 0.341 0.915
O 0.289 0.040 0.500
O 0.869 0.337 0.594
O 0.119 0.258 0.668
O 0.494 0.138 0.670
O 0.213 0.459 0.494
O 0.208 0.646 0.829
The shared sites:
1 0.126 0.875 0.349
2 0.380 0.632 0.342
3 0.798 0.699 0.158
4 0.052 0.453 0.160
5 0.704 0.799 0.839
6 0.450 0.044 0.841
7 0.364 0.622 0.649
8 0.124 0.876 0.652
9 0.625 0.374 0.344
10 0.874 0.121 0.347
11 0.298 0.199 0.154
12 0.544 0.947 0.153
13 0.202 0.297 0.844
14 0.956 0.551 0.841
15 0.878 0.131 0.656
16 0.625 0.378 0.652

Each line gives the elements on the shared sites in that order, the space group before relaxing if it isn't P1, the number of arrangements that symmetry makes the same as this one, the relaxed volume in Å³/atom, and the energy in meV per atom above the lowest state of GdMnSbO5 that the search found. These are the 100 lowest of the 1654, in no order.

Mn Mn Gd Mn Gd Gd Gd Mn Gd Mn Gd Gd Gd Mn Mn Mn, P-1, ×4, 12.24, +31.8
Mn Gd Mn Mn Gd Mn Mn Gd Mn Gd Gd Gd Gd Mn Mn Gd, ×8, 12.58, +35.2
Gd Mn Mn Gd Gd Gd Mn Mn Gd Mn Gd Gd Gd Mn Mn Mn, ×8, 12.34, +31.9
Gd Mn Gd Gd Mn Gd Mn Mn Gd Mn Gd Gd Gd Mn Mn Mn, ×8, 12.41, +34.5
Gd Mn Gd Gd Gd Gd Mn Mn Gd Mn Gd Mn Mn Gd Mn Mn, ×8, 12.32, +33.3
Mn Gd Mn Gd Gd Gd Mn Mn Mn Mn Gd Gd Mn Gd Mn Gd, P-1, ×4, 12.32, +34.0
Mn Mn Gd Mn Gd Mn Gd Mn Mn Mn Gd Gd Gd Gd Gd Mn, ×8, 12.29, +35.3
Gd Mn Gd Mn Gd Gd Mn Mn Mn Gd Gd Mn Gd Gd Mn Mn, ×8, 12.33, +33.7
Mn Gd Mn Mn Gd Gd Mn Gd Mn Gd Gd Gd Mn Mn Gd Mn, ×8, 12.55, +35.6
Mn Mn Gd Mn Mn Gd Gd Gd Mn Gd Mn Gd Gd Gd Mn Mn, ×8, 12.35, +35.2
Mn Mn Mn Gd Gd Gd Gd Mn Mn Mn Gd Gd Mn Gd Gd Mn, ×8, 12.33, +31.4
Mn Mn Mn Gd Mn Gd Mn Mn Gd Mn Gd Gd Gd Gd Gd Mn, P-1, ×4, 12.33, +27.3
Mn Mn Gd Gd Mn Gd Gd Mn Gd Mn Mn Gd Mn Gd Gd Mn, ×8, 12.38, +32.6
Gd Mn Mn Gd Mn Gd Mn Mn Mn Mn Gd Gd Gd Gd Mn Gd, ×8, 12.31, +30.1
Gd Mn Gd Gd Gd Gd Gd Mn Mn Gd Mn Mn Mn Mn Mn Gd, P-1, ×4, 12.68, +21.8
Gd Mn Gd Gd Mn Gd Gd Mn Mn Mn Gd Gd Gd Mn Mn Mn, ×8, 12.45, +32.1
Mn Mn Gd Mn Gd Mn Mn Mn Mn Gd Gd Gd Gd Gd Mn Gd, P-1, ×4, 12.28, +29.8
Gd Gd Gd Mn Gd Gd Mn Mn Mn Mn Gd Gd Gd Mn Mn Mn, ×8, 12.31, +31.7
Mn Mn Gd Mn Gd Mn Mn Mn Gd Mn Gd Gd Gd Gd Gd Mn, P-1, ×4, 12.46, +35.2
Gd Mn Mn Gd Mn Gd Mn Mn Gd Mn Mn Gd Gd Gd Gd Mn, ×8, 12.48, +29.2
Gd Mn Mn Gd Mn Gd Mn Mn Mn Mn Gd Gd Gd Gd Gd Mn, ×8, 12.34, +28.4
Mn Mn Gd Mn Gd Gd Mn Mn Gd Mn Gd Gd Mn Gd Gd Mn, ×8, 12.35, +34.4
Mn Mn Mn Mn Gd Mn Gd Mn Mn Gd Gd Gd Gd Gd Mn Gd, ×8, 12.34, +35.3
Gd Mn Gd Gd Gd Mn Mn Mn Mn Mn Mn Gd Gd Gd Gd Mn, ×8, 12.37, +35.7
Mn Mn Mn Gd Gd Gd Gd Mn Mn Mn Gd Gd Mn Gd Mn Gd, ×8, 12.37, +33.5
Gd Mn Gd Gd Gd Mn Gd Mn Mn Mn Gd Mn Gd Gd Mn Mn, ×8, 12.33, +34.9
Gd Mn Mn Mn Gd Gd Mn Mn Gd Gd Gd Mn Gd Gd Mn Mn, ×8, 12.21, +31.6
Mn Mn Gd Gd Gd Gd Mn Mn Gd Mn Mn Gd Mn Gd Gd Mn, P-1, ×4, 12.35, +21.3
Gd Gd Mn Gd Gd Mn Mn Mn Mn Mn Gd Mn Mn Gd Gd Gd, P-1, ×4, 12.37, +35.2
Mn Mn Mn Gd Gd Gd Gd Mn Mn Mn Mn Gd Gd Gd Gd Mn, ×4, 12.43, +33.1
Gd Mn Gd Gd Gd Gd Mn Mn Mn Mn Gd Gd Gd Mn Mn Mn, ×8, 12.23, +28.9
Gd Mn Gd Gd Gd Gd Mn Mn Mn Mn Mn Gd Mn Gd Mn Gd, ×8, 12.42, +33.6
Gd Mn Gd Gd Gd Gd Mn Mn Gd Mn Mn Gd Gd Mn Mn Mn, ×8, 12.26, +32.1
Mn Mn Gd Gd Gd Mn Mn Mn Mn Gd Gd Gd Mn Gd Mn Gd, ×8, 12.31, +34.8
Gd Mn Mn Gd Mn Gd Gd Mn Mn Mn Mn Gd Gd Gd Gd Mn, ×8, 12.53, +29.1
Mn Mn Gd Mn Gd Gd Gd Mn Gd Mn Mn Gd Mn Gd Gd Mn, ×8, 12.46, +31.7
Mn Gd Mn Gd Gd Mn Mn Mn Mn Mn Gd Gd Gd Gd Mn Gd, ×8, 12.30, +27.6
Gd Mn Gd Mn Mn Gd Mn Mn Mn Mn Gd Gd Gd Gd Mn Gd, ×8, 12.22, +30.6
Mn Mn Gd Gd Gd Gd Gd Mn Gd Mn Gd Gd Mn Mn Mn Mn, ×8, 12.32, +35.7
Gd Mn Mn Gd Gd Mn Mn Mn Mn Mn Gd Gd Gd Gd Mn Gd, C2, ×4, 12.27, +31.9
Mn Mn Gd Mn Gd Gd Gd Gd Mn Mn Gd Gd Mn Mn Gd Mn, ×8, 12.30, +35.8
Mn Mn Gd Gd Gd Gd Gd Mn Mn Mn Mn Gd Mn Gd Gd Mn, ×8, 12.32, +26.5
Mn Mn Gd Mn Gd Mn Gd Mn Mn Mn Gd Gd Gd Gd Mn Gd, ×8, 12.24, +32.9
Gd Mn Gd Gd Gd Mn Mn Mn Mn Mn Gd Mn Mn Gd Gd Gd, ×8, 12.29, +33.4
Gd Mn Gd Mn Gd Gd Mn Mn Gd Mn Gd Mn Gd Gd Mn Mn, ×4, 12.27, +28.5
Mn Mn Gd Gd Gd Mn Gd Mn Mn Mn Gd Gd Mn Gd Gd Mn, ×8, 12.28, +29.6
Mn Mn Gd Gd Gd Mn Gd Mn Mn Gd Gd Gd Gd Mn Mn Mn, ×8, 12.28, +35.7
Mn Mn Gd Gd Gd Mn Gd Mn Gd Mn Mn Gd Mn Gd Gd Mn, ×8, 12.50, +32.8
Mn Mn Gd Gd Mn Mn Gd Gd Mn Mn Gd Gd Mn Mn Gd Gd, Pc, ×2, 12.19, +32.4
Mn Mn Gd Gd Gd Gd Gd Mn Gd Mn Mn Mn Mn Gd Gd Mn, ×8, 12.40, +33.8
Gd Mn Gd Mn Gd Gd Mn Mn Mn Mn Gd Gd Gd Gd Mn Mn, ×8, 12.24, +24.9
Mn Mn Mn Gd Gd Mn Gd Mn Gd Mn Gd Gd Gd Gd Mn Mn, ×8, 12.53, +34.3
Gd Gd Mn Gd Mn Gd Mn Mn Mn Gd Mn Gd Gd Gd Mn Mn, ×8, 12.27, +33.4
Mn Mn Gd Gd Gd Mn Mn Mn Mn Gd Gd Gd Gd Gd Mn Mn, ×8, 12.22, +26.1
Gd Mn Gd Mn Gd Gd Mn Gd Mn Mn Gd Gd Gd Mn Mn Mn, ×8, 12.32, +32.7
Gd Gd Gd Gd Gd Gd Mn Mn Mn Mn Mn Gd Mn Gd Mn Mn, ×8, 12.30, +34.5
Gd Mn Gd Gd Gd Gd Gd Mn Mn Gd Gd Mn Mn Mn Mn Mn, ×8, 12.62, +32.7
Mn Mn Gd Gd Mn Mn Gd Mn Mn Mn Gd Gd Mn Gd Gd Gd, ×8, 12.26, +33.7
Gd Mn Gd Gd Gd Mn Mn Mn Mn Mn Gd Gd Gd Gd Mn Mn, ×8, 12.28, +27.0
Mn Mn Gd Gd Gd Gd Mn Mn Gd Mn Gd Gd Mn Mn Gd Mn, ×8, 12.29, +27.6
Mn Mn Gd Gd Gd Gd Gd Mn Mn Mn Gd Gd Mn Gd Mn Mn, ×8, 12.29, +25.2
Gd Gd Mn Mn Gd Gd Mn Mn Mn Mn Gd Gd Gd Gd Mn Mn, ×8, 12.29, +31.1
Mn Mn Gd Mn Gd Mn Gd Mn Mn Gd Gd Gd Gd Gd Mn Mn, ×8, 12.26, +32.5
Mn Gd Gd Mn Gd Mn Mn Gd Mn Gd Gd Mn Gd Mn Mn Gd, P-1, ×2, 12.61, +22.7
Gd Mn Mn Gd Gd Gd Mn Mn Mn Gd Mn Gd Gd Gd Mn Mn, ×8, 12.29, +30.0
Gd Mn Gd Mn Mn Gd Mn Gd Mn Gd Gd Gd Gd Mn Mn Mn, ×8, 12.44, +32.9
Mn Mn Mn Gd Mn Gd Gd Gd Gd Mn Mn Gd Mn Gd Gd Mn, ×8, 12.59, +34.9
Mn Mn Gd Gd Gd Gd Gd Mn Mn Mn Gd Gd Mn Mn Gd Mn, ×8, 12.26, +29.5
Gd Gd Mn Gd Gd Mn Mn Mn Mn Mn Gd Gd Gd Gd Mn Mn, ×8, 12.26, +33.3
Mn Mn Gd Gd Gd Gd Gd Mn Gd Mn Mn Gd Mn Mn Gd Mn, ×8, 12.32, +29.2
Gd Mn Gd Gd Mn Gd Mn Mn Mn Mn Gd Gd Gd Gd Mn Mn, ×8, 12.34, +26.3
Mn Mn Gd Mn Gd Gd Gd Mn Gd Mn Mn Gd Gd Gd Mn Mn, ×8, 12.27, +33.3
Gd Mn Mn Mn Gd Gd Mn Gd Gd Mn Gd Gd Gd Mn Mn Mn, ×8, 12.35, +35.4
Gd Mn Mn Gd Gd Gd Mn Mn Gd Mn Mn Gd Gd Gd Mn Mn, ×4, 12.32, +27.8
Mn Gd Mn Gd Gd Mn Mn Mn Mn Mn Gd Gd Mn Gd Gd Gd, ×8, 12.34, +34.9
Gd Mn Mn Gd Gd Gd Mn Mn Mn Mn Gd Gd Gd Gd Mn Mn, ×8, 12.22, +21.6
Gd Mn Gd Gd Gd Gd Mn Mn Mn Mn Gd Mn Mn Gd Gd Mn, ×8, 12.27, +31.1
Mn Mn Gd Gd Mn Mn Gd Gd Gd Gd Mn Mn Gd Gd Mn Mn, P-1, ×4, 12.58, +34.7
Gd Gd Gd Gd Gd Mn Mn Mn Mn Mn Gd Mn Mn Gd Mn Gd, ×8, 12.33, +31.5
Mn Mn Gd Mn Gd Mn Gd Mn Mn Gd Gd Gd Gd Mn Mn Gd, ×8, 12.37, +35.8
Mn Mn Gd Mn Mn Gd Mn Mn Gd Gd Gd Gd Gd Gd Mn Mn, ×8, 12.24, +34.6
Mn Mn Gd Mn Gd Gd Gd Mn Mn Mn Gd Gd Gd Mn Gd Mn, ×8, 12.28, +28.5
Mn Mn Mn Mn Gd Gd Mn Mn Gd Gd Gd Gd Gd Gd Mn Mn, ×8, 12.26, +33.4
Gd Mn Gd Gd Mn Gd Mn Mn Mn Mn Mn Gd Mn Gd Gd Gd, ×8, 12.53, +35.3
Gd Mn Mn Gd Gd Gd Gd Mn Mn Mn Mn Gd Gd Gd Mn Mn, ×8, 12.39, +34.2
Mn Mn Gd Gd Gd Mn Mn Mn Mn Mn Gd Gd Mn Gd Gd Gd, ×8, 12.26, +30.3
Gd Gd Mn Gd Mn Gd Mn Mn Gd Mn Mn Gd Gd Gd Mn Mn, ×8, 12.31, +35.6
Gd Mn Mn Gd Mn Gd Gd Mn Mn Gd Gd Mn Mn Gd Mn Gd, ×8, 12.61, +34.5
Mn Mn Gd Gd Mn Mn Gd Mn Mn Gd Gd Gd Gd Gd Mn Mn, ×8, 12.27, +32.2
Gd Mn Gd Gd Mn Gd Gd Mn Mn Mn Mn Gd Gd Gd Mn Mn, ×8, 12.32, +33.8
Gd Gd Mn Gd Mn Gd Mn Mn Mn Mn Gd Gd Gd Gd Mn Mn, ×8, 12.30, +30.5
Mn Mn Gd Mn Gd Gd Mn Mn Gd Mn Gd Gd Gd Gd Mn Mn, ×8, 12.23, +28.1
Mn Gd Gd Mn Gd Gd Mn Mn Gd Mn Gd Gd Mn Gd Mn Mn, ×8, 12.43, +35.7
Mn Mn Gd Mn Mn Gd Gd Gd Mn Gd Gd Gd Gd Mn Mn Mn, ×8, 12.34, +32.2
Mn Mn Mn Gd Gd Gd Gd Mn Gd Mn Gd Gd Mn Gd Mn Mn, P-1, ×4, 12.46, +30.6
Gd Gd Gd Mn Gd Gd Mn Mn Mn Mn Mn Gd Gd Gd Mn Mn, ×8, 12.28, +32.7
Mn Mn Gd Gd Mn Gd Gd Mn Gd Mn Gd Gd Mn Gd Mn Mn, ×8, 12.37, +30.6
Mn Mn Gd Gd Gd Gd Mn Mn Mn Mn Gd Gd Gd Gd Mn Mn, P2/c, ×1, 12.12, +13.3
Gd Mn Mn Gd Mn Gd Mn Mn Mn Gd Gd Gd Gd Gd Mn Mn, ×8, 12.30, +31.9
Gd Mn Gd Mn Gd Gd Mn Gd Mn Gd Mn Gd Gd Mn Mn Mn, ×8, 12.42, +34.3

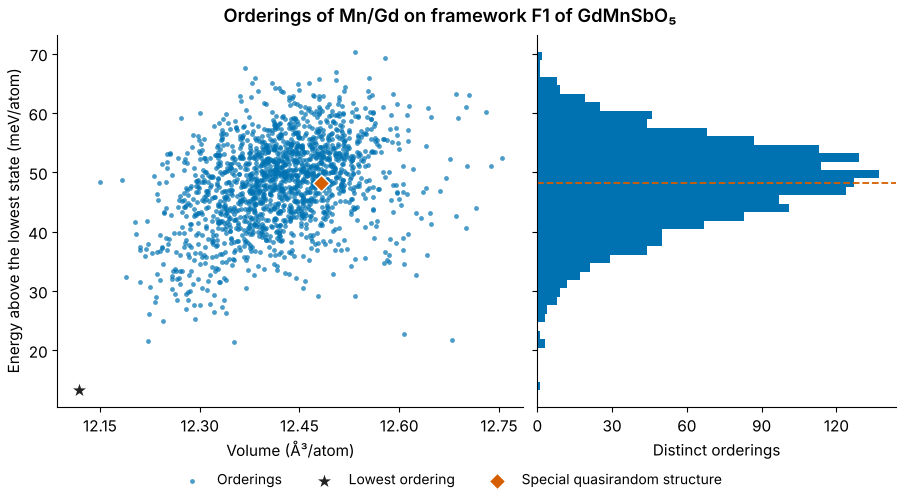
The 1,654 distinct orderings of Mn/Gd in the 64-atom cell of framework F1 lie from +13.3 to +70.3 meV/atom once relaxed. The special quasirandom structure lies at +48.2. The mean over all arrangements is +48.2.
